# Polymorphs under pressure: Ba5VSe4N2, polymorph S1

DFT here is VASP in r²SCAN+rVV10.

The nominal charges in Ba5VSe4N2 are Ba +2, V +4, Se -2 and N -3.

## The polymorphs of Ba5VSe4N2 under pressure

Pressure favours the denser polymorph, since its free energy rises at a rate equal to its volume. All are counted from S1, which has the lowest free energy at 300 K among those calculated in DFT, though it need not have the lowest static energy. To first order, one that lies ΔF above it and differs in volume by ΔV overtakes it at P = −ΔF/ΔV, where one GPa times one Å³ is 6.2415 meV. The static energy ΔE gives a second estimate, without vibrations or the orderings' entropy.

No new runs are needed for this. A static energy is that of the polymorph's lowest state, as it was relaxed for the ranking in r²SCAN+rVV10 without a U and with spins started parallel, with no spin–orbit coupling, and a volume is the mean over its states by their shares at 300 K. The free energies are those of the polymorphs' ranking, which adds the learned potential's harmonic vibrations and the orderings' entropy to DFT's energies. A relaxation settles a volume only roughly, so a ΔV within a chosen 0.5%, here 0.148 Å³/atom, is taken to leave the crossing unresolved.

| polymorph | volume (Å³/atom) | ΔV (Å³/atom) | ΔF at 300 K (meV/atom) | static ΔE (meV/atom) | crossing at 300 K (GPa) | static crossing (GPa) |
| --- | --- | --- | --- | --- | --- | --- |
| S1 | 29.622 | 0.000 | 0.00 | 0.00 | — | — |
| S3 | 29.742 | +0.120 | +2.11 | +3.77 | unresolved | unresolved |
| S6 | 29.947 | +0.325 | +5.53 | +5.69 | none | none |
| S4 | 29.561 | -0.061 | +7.71 | +6.34 | unresolved | unresolved |
| S8 | 29.856 | +0.234 | +8.68 | +7.09 | none | none |
| S9 | 29.675 | +0.053 | +9.14 | +8.15 | unresolved | unresolved |
| S5 | 29.674 | +0.052 | +9.85 | +7.99 | unresolved | unresolved |
| S7 | 29.668 | +0.046 | +10.61 | +9.60 | unresolved | unresolved |
| S105 | 32.291 | +2.669 | +32.67 | +32.52 | none | none |

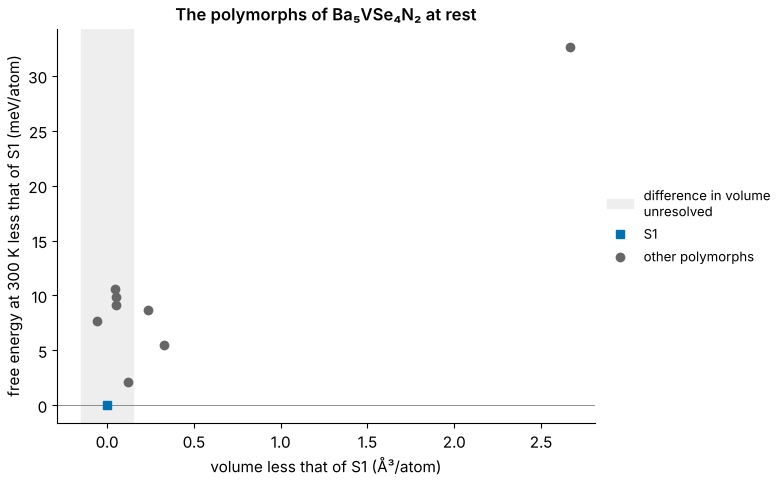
Each polymorph's free energy at 300 K against its static volume, both counted from those of S1. Pressure favours the points to the left.

First order neglects that two polymorphs may compress differently, so it holds only at a pressure that is small beside the bulk modulus. That of S1 is 44.1 GPa, and the order is followed to a fifth of it, 8.8 GPa. No polymorph that is more than 0.5% denser overtakes S1 at 300 K up to 8.8 GPa. Allowing for a volume that is up to 0.148 Å³/atom smaller than calculated, S4 might overtake S1 below 8.8 GPa.

### How far to trust it

The thermal terms are the learned potential's and harmonic, which is poor for a polymorph with soft modes, and nothing here measures their error. The volumes are static ones at rest, so thermal expansion is left out. Only polymorphs that were calculated in DFT are compared, so a denser one that is high at rest would be missed, and so would decomposition into other compounds. The first-order comparison has no U, whose effect on that order wasn't calculated.
